# Phonon polaritons: K8MnZn2Co2Cu2PtF24, polymorph S1179

The nominal charges in K8MnZn2Co2Cu2PtF24 are K +1, Mn +2, Zn +2, Co +2, Cu +2, Pt +2 and F -1.

The state of this polymorph that was run is S1200.

The modes are from r²SCAN+rVV10 with a Hubbard U of 4.62 eV on Co, 3.99 eV on Cu, 6.9 eV on Mn and 3.58 eV on Pt, and the response to a field from HSE06, in our DFT code. The log of the vibrations tells of the spins and the U.

Light and a polar vibration of the same frequency mix into a phonon polariton. Its wave vector is k = 2πν√ε(ν), where ε(ν) is ε∞ plus each mode's S/(ν₀² − ν²). The strengths S follow from the Born charges and the modes, and are printed in the log of the infrared spectrum.

With ε∞ of 2.419, 2.304 and 2.382 along x, y and z, and without damping, these give the following. A dash marks a negative permittivity, at which no wave travels. Only the diagonal is used, which is approximate in a crystal of this low symmetry.

| cm⁻¹ | ε xx | ε yy | ε zz | k/2π along x, y, z's fields (cm⁻¹) |
| --- | --- | --- | --- | --- |
| 10.4 | 8.34 | 8.13 | 8.22 | 30 30 30 |
| 20.4 | 8.49 | 8.22 | 8.31 | 59 59 59 |
| 30.4 | 10.50 | 8.42 | 8.47 | 99 88 88 |
| 40.4 | 8.62 | 8.62 | 8.69 | 119 119 119 |
| 50.4 | 8.60 | 8.97 | 9.00 | 148 151 151 |
| 60.4 | 9.64 | 9.56 | 9.54 | 188 187 187 |
| 70.4 | 10.64 | 9.91 | 10.05 | 230 222 223 |
| 80.4 | 10.35 | 4.50 | 11.30 | 259 171 270 |
| 90.4 | 16.12 | 11.70 | 14.45 | 363 309 344 |
| 100.4 | 14.27 | 12.03 | 15.30 | 379 348 393 |
| 110.4 | 12.49 | 22.34 | 22.51 | 390 522 524 |
| 120.4 | 2.01 | -8.82 | 16.79 | 171 – 493 |
| 130.4 | -10.18 | 26.28 | 2.30 | – 669 198 |
| 140.4 | 2.21 | -2.47 | -37.11 | 209 – – |
| 150.4 | 17.40 | 3.92 | 4.17 | 627 298 307 |
| 160.4 | 59.93 | 4.39 | 16.40 | 1242 336 650 |
| 170.4 | 2.12 | -20.17 | 7.94 | 248 – 480 |
| 180.4 | 7.26 | 8.36 | 14.56 | 486 521 688 |
| 190.4 | 18.93 | -12.24 | 24.11 | 828 – 935 |
| 200.4 | -102.25 | 35.06 | -29.22 | – 1187 – |
| 210.4 | -18.69 | 49.93 | -0.03 | – 1487 – |
| 220.4 | -5.24 | -21.47 | -3.33 | – – – |
| 230.4 | -2.86 | -4.79 | -4.09 | – – – |
| 240.4 | -1.51 | -3.12 | -0.30 | – – – |
| 250.4 | -0.13 | -1.00 | 4.36 | – – 523 |
| 260.4 | 0.05 | -2.77 | -1.00 | 60 – – |
| 270.4 | -0.88 | -0.13 | -0.37 | – – – |
| 280.4 | 0.80 | 0.79 | 0.72 | 251 249 237 |
| 290.4 | 1.07 | -0.06 | 1.23 | 300 – 321 |
| 300.4 | 1.46 | 1.09 | 2.16 | 363 313 441 |
| 310.4 | 1.79 | 1.59 | 1.65 | 415 391 398 |
| 320.4 | 2.01 | 1.83 | 1.85 | 454 433 435 |
| 330.4 | 2.27 | 2.14 | 2.17 | 497 483 487 |
| 340.4 | 2.53 | 2.58 | 2.50 | 541 547 538 |
| 350.4 | 2.80 | 2.70 | 2.75 | 586 575 581 |
| 360.4 | 2.83 | 2.85 | 2.35 | 606 609 553 |
| 370.4 | 3.38 | 3.38 | 3.24 | 681 681 667 |
| 380.4 | 3.92 | 3.89 | 3.91 | 753 751 752 |
| 390.4 | 4.33 | 4.42 | 3.78 | 813 821 759 |
| 400.4 | 5.40 | 4.35 | 2.62 | 931 835 648 |
| 410.4 | 8.32 | 6.55 | 5.31 | 1184 1050 946 |
| 420.4 | 0.87 | 7.64 | 11.67 | 392 1162 1436 |
| 430.4 | -4.68 | 21.21 | 2.80 | – 1982 720 |
| 440.4 | 0.17 | 19.16 | 6.42 | 180 1928 1116 |
| 450.4 | 2.06 | -39.83 | 7.38 | 647 – 1224 |
| 460.4 | 3.79 | -7.21 | 18.50 | 897 – 1980 |
| 470.4 | 7.63 | -3.99 | -33.31 | 1300 – – |
| 480.4 | -10.89 | -2.20 | -4.62 | – – – |
| 490.4 | 0.36 | -1.31 | -3.87 | 293 – – |
| 500.4 | 3.74 | -0.68 | -1.82 | 968 – – |
| 510.4 | 19.40 | -0.22 | -0.94 | 2248 – – |
| 520.4 | -7.69 | 0.33 | 0.45 | – 300 349 |
| 530.4 | -2.50 | -0.11 | -1.02 | – – – |
| 540.4 | -1.14 | 0.25 | -0.19 | – 268 – |
| 550.4 | -0.41 | 0.52 | 0.22 | – 395 258 |
| 560.4 | 0.02 | 0.67 | 0.43 | 87 459 366 |
| 570.4 | 0.33 | 0.80 | 0.62 | 328 510 449 |
| 580.4 | 0.56 | 0.91 | 0.77 | 434 553 510 |
| 590.4 | 0.74 | 1.00 | 0.90 | 508 591 560 |
| 600.4 | 0.88 | 1.08 | 1.01 | 565 625 602 |
| 610.4 | 1.01 | 1.16 | 1.10 | 612 656 640 |
| 620.4 | 1.11 | 1.22 | 1.18 | 653 685 674 |
| 630.4 | 1.20 | 1.28 | 1.25 | 689 713 705 |
| 640.4 | 1.27 | 1.33 | 1.32 | 722 739 734 |
| 650.4 | 1.34 | 1.38 | 1.37 | 753 764 762 |
| 660.4 | 1.40 | 1.42 | 1.42 | 782 788 788 |
| 670.4 | 1.46 | 1.46 | 1.47 | 809 811 813 |
| 680.4 | 1.50 | 1.50 | 1.51 | 835 833 837 |
| 690.4 | 1.55 | 1.53 | 1.55 | 859 855 861 |

Where some of the whole tensor's principal values are negative and others positive the crystal is hyperbolic, and guides light on cones. These are the ranges over which the number of negative values stays the same, leaving out those narrower than 3 cm⁻¹:

| From (cm⁻¹) | To (cm⁻¹) | Signs |
| --- | --- | --- |
| 147 | 150 | one principal value negative |
| 161 | 166 | one principal value negative |
| 189 | 192 | one principal value negative |
| 196 | 200 | one principal value negative |
| 211 | 215 | all three negative |
| 222 | 225 | all three negative |
| 228 | 236 | all three negative |
| 242 | 247 | all three negative |
| 247 | 251 | two negative |
| 259 | 264 | two negative |
| 270 | 275 | one principal value negative |
| 427 | 433 | one principal value negative |
| 433 | 437 | two negative |
| 437 | 440 | one principal value negative |
| 449 | 467 | one principal value negative |
| 467 | 477 | two negative |
| 477 | 481 | all three negative |
| 482 | 489 | all three negative |
| 489 | 505 | two negative |
| 506 | 513 | two negative |
| 513 | 518 | two negative |
| 518 | 527 | two negative |
| 528 | 537 | two negative |
| 538 | 545 | two negative |
| 545 | 552 | one principal value negative |
| 553 | 560 | one principal value negative |

A flat face binds a surface polariton near where ε rises through −1, and a small sphere resonates where it rises through −2. Taking each axis as if it were isotropic, and leaving out crossings that lie within 1 cm⁻¹ of a mode with strength along that axis:

| Axis | ε = −1 (cm⁻¹) | ε = −2 (cm⁻¹) |
| --- | --- | --- |
| x | 137, 167, 207, 246, 270, 420, 437, 487, 542 | 133, 136, 167, 207, 234, 239, 270, 420, 432, 435, 486, 533 |
| y | 121, 172, 207, 263, 289, 436, 446, 495 | 172, 191, 207, 245, 261, 436, 446, 484 |
| z | 114, 137, 153, 215, 239, 245, 255, 260, 269, 426, 504, 510, 525, 530 | 114, 136, 153, 210, 215, 227, 235, 243, 254, 499, 524, 528 |

With a break of under 0.5 cm⁻¹ taken as none, the widest band in which ε is under −1 is 208.4–237.2 cm⁻¹ along x, 448.6–494.9 cm⁻¹ along y and 482.1–504.1 cm⁻¹ along z. Such a band can end within 1 cm⁻¹ of a mode, and so at a crossing that the table leaves out.

Along x the end at 237.2 cm⁻¹ is only a weak mode's break. With breaks of under 2 cm⁻¹ passed over, as a little damping would close them, the band goes on to 245.6 cm⁻¹.

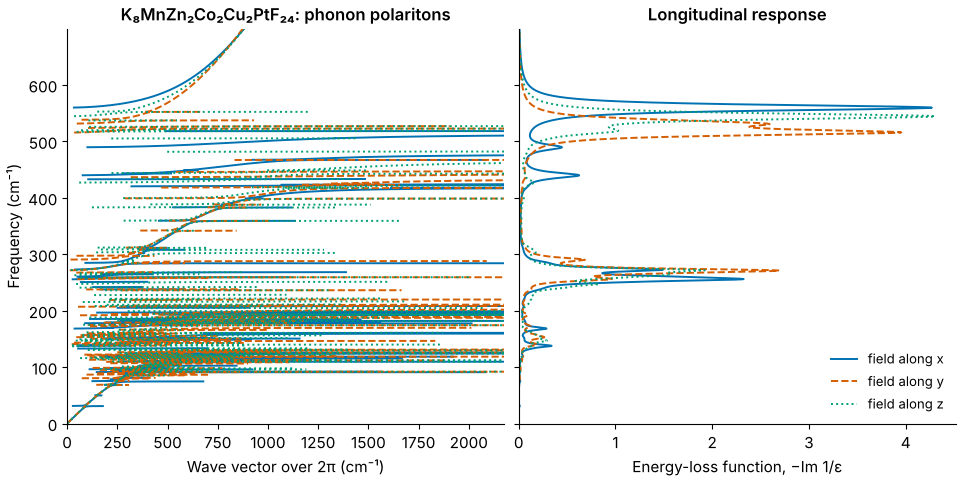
Left: the dispersion of light in polymorph S1179 of K8MnZn2Co2Cu2PtF24, without damping, for a field along each Cartesian axis. No wave travels where a curve is missing. Right: the energy-loss function with the assumed widths, which peaks at the longitudinal frequencies.

The widest ranges over which it is hyperbolic without a break, on a grid with steps of 0.12 cm⁻¹, are 489–527, 449–477 and 538–560 cm⁻¹.
